# Piezoelectricity, polarisation and second harmonics: Be6Si2SeCl24, polymorph F2

The nominal charges in Be6Si2SeCl24 are Be +2, Si +4, Se +4 and Cl -1.

The state of this polymorph that was run is F2-1.

## Strained cells

The point group 1 has no inversion centre, so a strain can polarise the crystal. The relaxed cell was strained in each of the six ways, in both senses, with the atoms held at their fractional places. Each cell gave its polarisation as a Berry phase, its stress and its forces, in r²SCAN+rVV10 in our DFT code, on a mesh of 5×3×2 k-points. Shears are engineering strains, and a positive stress is a tension. The phases are along the cell's three vectors, in cycles, and only their changes mean anything. For each cell our DFT code printed the axis, the mesh, and the electronic, ionic and total phases, and returned the stress in GPa, as xx, yy, zz, yz, xz and xy, and the forces in eV/Å:

```
strain xx +1%
b1 5×3×2 -0.13600328 100.13200059 99.99599731
b2 5×3×2 0.06454206 97.94827380 98.01281585
b3 5×3×2 -0.93128253 95.92086262 94.98958010
stress 0.9389 0.2449 0.2508 0.0570 0.0722 -0.0641
Be1 -0.04023 0.01836 -0.02937
Be2 0.04893 -0.00941 0.03011
Be3 -0.04537 0.01944 -0.03303
Be4 0.03779 -0.01358 0.02798
Be5 -0.04114 0.01718 -0.02710
Be6 0.04116 -0.01298 0.02923
Si1 0.18332 -0.07252 0.08325
Si2 0.18692 -0.07003 0.09267
Cl1 -0.02481 -0.03532 -0.00514
Cl2 0.02485 0.03094 0.00408
Cl3 0.17155 -0.04501 -0.00163
Cl4 -0.17965 0.04432 -0.00004
Cl5 0.13611 0.04823 -0.05795
Cl6 0.07302 -0.03816 -0.05811
Cl7 -0.06170 0.05723 0.01590
Cl8 0.01304 -0.01069 0.01560
Cl9 -0.02666 -0.03615 -0.00376
Cl10 0.02502 0.02153 0.00415
Cl11 0.17669 -0.04864 0.00378
Cl12 -0.16802 0.04686 -0.00079
Cl13 0.07145 0.06636 0.02542
Cl14 -0.09920 -0.03872 0.04979
Cl15 0.07899 -0.03730 -0.05483
Cl16 -0.05724 -0.02414 -0.04417
Cl17 -0.02579 -0.03527 -0.00405
Cl18 0.02556 0.03281 0.00420
Cl19 0.17121 -0.04763 0.00058
Cl20 -0.17088 0.04596 -0.00224
Cl21 0.07293 0.06801 0.02356
Cl22 0.01366 -0.01007 0.01611
Cl23 -0.34333 0.05504 -0.06575
Cl24 -0.34882 0.05306 -0.07643
Se1 0.08064 -0.03972 0.03797

strain xx -1%
b1 5×3×2 -0.12826582 100.13200059 100.00373477
b2 5×3×2 0.06114859 97.94827380 98.00942239
b3 5×3×2 -0.92898936 95.92086262 94.99187326
stress -1.0063 -0.2586 -0.2672 -0.0599 -0.0831 0.0704
Be1 0.05042 -0.02080 0.03189
Be2 -0.05878 0.01258 -0.03382
Be3 0.05551 -0.02210 0.03524
Be4 -0.04667 0.01685 -0.03137
Be5 0.05072 -0.01972 0.03085
Be6 -0.05033 0.01609 -0.03179
Si1 -0.21070 0.07868 -0.09113
Si2 -0.21629 0.07698 -0.10220
Cl1 0.02530 0.03614 0.00584
Cl2 -0.02560 -0.03189 -0.00503
Cl3 -0.18318 0.04777 -0.00175
Cl4 0.19131 -0.04669 0.00392
Cl5 -0.14474 -0.05271 0.06279
Cl6 -0.07360 0.03882 0.05857
Cl7 0.06128 -0.05581 -0.01687
Cl8 -0.01312 0.01022 -0.01451
Cl9 0.02685 0.03659 0.00528
Cl10 -0.02490 -0.02288 -0.00445
Cl11 -0.18757 0.05112 -0.00689
Cl12 0.17867 -0.04944 0.00439
Cl13 -0.07239 -0.06808 -0.02682
Cl14 0.10430 0.04090 -0.05409
Cl15 -0.07800 0.03815 0.05630
Cl16 0.05853 0.02618 0.04751
Cl17 0.02613 0.03587 0.00521
Cl18 -0.02649 -0.03336 -0.00500
Cl19 -0.18221 0.05026 -0.00434
Cl20 0.18179 -0.04884 0.00540
Cl21 -0.07376 -0.06896 -0.02422
Cl22 -0.01306 0.00945 -0.01581
Cl23 0.37215 -0.06094 0.07296
Cl24 0.37888 -0.05957 0.08383
Se1 -0.08046 0.03915 -0.03988

strain yy +1%
b1 5×3×2 -0.13117801 100.13200059 100.00082257
b2 5×3×2 0.06454606 97.94827380 98.01281986
b3 5×3×2 -0.92856308 95.92086262 94.99229955
stress 0.2455 0.8072 0.3291 -0.0083 0.0067 0.1547
Be1 0.03041 0.02107 0.02994
Be2 -0.03056 -0.01741 -0.02925
Be3 0.02903 0.02421 0.02841
Be4 -0.02848 -0.01901 -0.02800
Be5 0.02761 0.01990 0.02873
Be6 -0.02819 -0.01535 -0.02889
Si1 -0.10817 -0.08751 -0.09189
Si2 -0.10781 -0.08734 -0.10400
Cl1 -0.05517 -0.16605 0.02610
Cl2 0.05303 0.16225 -0.02438
Cl3 0.02663 -0.02449 -0.02304
Cl4 -0.02293 0.02209 0.02337
Cl5 0.03629 0.03176 -0.01697
Cl6 0.02476 -0.05263 -0.06436
Cl7 -0.06371 0.21489 0.01555
Cl8 0.00071 -0.13164 0.10732
Cl9 -0.05051 -0.16052 0.02726
Cl10 0.05518 0.14461 -0.02721
Cl11 0.02526 -0.03169 -0.02326
Cl12 -0.02774 0.02926 0.02414
Cl13 0.11044 0.26650 0.05998
Cl14 -0.03449 -0.04112 0.02373
Cl15 0.02298 -0.04897 -0.05690
Cl16 -0.02107 -0.02556 -0.04784
Cl17 -0.05331 -0.16199 0.02745
Cl18 0.05441 0.16354 -0.02528
Cl19 0.02567 -0.02794 -0.02213
Cl20 -0.02557 0.02651 0.02211
Cl21 0.11095 0.26401 0.05763
Cl22 0.00076 -0.13605 0.11065
Cl23 -0.02960 0.00572 -0.01208
Cl24 -0.02768 0.00478 -0.01198
Se1 0.08088 -0.16584 0.02508

strain yy -1%
b1 5×3×2 -0.13316759 100.13200059 99.99883299
b2 5×3×2 0.06109674 97.94827380 98.00937054
b3 5×3×2 -0.93171668 95.92086262 94.98914595
stress -0.2580 -0.8560 -0.3506 0.0072 -0.0073 -0.1720
Be1 -0.03340 -0.02482 -0.03371
Be2 0.03420 0.02219 0.03143
Be3 -0.03209 -0.02859 -0.03233
Be4 0.03229 0.02383 0.03072
Be5 -0.03089 -0.02375 -0.03114
Be6 0.03183 0.01973 0.03246
Si1 0.11897 0.09946 0.10084
Si2 0.11658 0.10081 0.11324
Cl1 0.05968 0.17310 -0.02645
Cl2 -0.05753 -0.16967 0.02427
Cl3 -0.02656 0.02447 0.02372
Cl4 0.02228 -0.02108 -0.02364
Cl5 -0.03666 -0.03159 0.01666
Cl6 -0.02436 0.05218 0.06499
Cl7 0.07059 -0.23210 -0.01708
Cl8 -0.00047 0.13528 -0.11149
Cl9 0.05430 0.16726 -0.02641
Cl10 -0.05983 -0.15072 0.02774
Cl11 -0.02417 0.03137 0.02433
Cl12 0.02718 -0.02874 -0.02480
Cl13 -0.12059 -0.28419 -0.06574
Cl14 0.03558 0.04196 -0.02511
Cl15 -0.02114 0.04863 0.05816
Cl16 0.02111 0.02637 0.05201
Cl17 0.05751 0.16873 -0.02723
Cl18 -0.05924 -0.17062 0.02519
Cl19 -0.02495 0.02767 0.02243
Cl20 0.02492 -0.02627 -0.02303
Cl21 -0.12100 -0.28027 -0.06234
Cl22 0.00034 0.13978 -0.11584
Cl23 0.02780 -0.00500 0.01189
Cl24 0.02720 -0.00486 0.01099
Se1 -0.08946 0.17945 -0.02471

strain zz +1%
b1 5×3×2 -0.13013873 100.13200059 100.00186186
b2 5×3×2 0.05991513 97.94827380 98.00818893
b3 5×3×2 -0.93091582 95.92086262 94.98994680
stress 0.2537 0.3292 0.9364 -0.0144 -0.0436 -0.0383
Be1 0.01542 -0.03751 0.00130
Be2 -0.01387 0.03678 0.00332
Be3 0.01596 -0.03450 -0.00710
Be4 -0.01311 0.03183 -0.00245
Be5 0.01461 -0.03840 0.00163
Be6 -0.01646 0.03162 -0.00393
Si1 -0.07907 0.16278 0.00797
Si2 -0.07877 0.15484 -0.00042
Cl1 -0.00612 -0.06716 0.07668
Cl2 0.00579 0.07277 -0.07431
Cl3 0.05553 -0.04315 -0.07878
Cl4 -0.05561 0.04416 0.07503
Cl5 0.03874 0.01386 -0.03955
Cl6 0.09709 -0.08433 -0.21610
Cl7 -0.01317 0.03513 -0.00020
Cl8 0.00583 -0.13079 0.20662
Cl9 -0.00396 -0.06981 0.08142
Cl10 0.00623 0.06267 -0.07360
Cl11 0.05445 -0.04158 -0.07348
Cl12 -0.05731 0.04686 0.07511
Cl13 0.00810 0.03756 0.01755
Cl14 -0.04750 -0.02952 0.05191
Cl15 0.10367 -0.07252 -0.19052
Cl16 -0.05284 -0.04828 -0.19989
Cl17 -0.00546 -0.06739 0.07752
Cl18 0.00558 0.07184 -0.07647
Cl19 0.05589 -0.04113 -0.07544
Cl20 -0.05626 0.04477 0.07651
Cl21 0.00933 0.03590 0.01720
Cl22 0.00580 -0.13217 0.20316
Cl23 -0.03401 0.01573 -0.01469
Cl24 -0.03376 0.01529 -0.01528
Se1 0.06927 0.02385 0.16930

strain zz -1%
b1 5×3×2 -0.13422523 100.13200059 99.99777535
b2 5×3×2 0.06577705 97.94827380 98.01405085
b3 5×3×2 -0.92932845 95.92086262 94.99153417
stress -0.2642 -0.3506 -1.0008 0.0183 0.0540 0.0417
Be1 -0.01792 0.04426 -0.00196
Be2 0.01746 -0.04301 -0.00315
Be3 -0.01829 0.04127 0.00523
Be4 0.01612 -0.03788 0.00286
Be5 -0.01737 0.04534 -0.00164
Be6 0.01971 -0.03782 0.00494
Si1 0.08696 -0.17803 -0.00917
Si2 0.08411 -0.16772 -0.00011
Cl1 0.00578 0.07104 -0.08356
Cl2 -0.00554 -0.07702 0.08072
Cl3 -0.05819 0.04621 0.08532
Cl4 0.05785 -0.04662 -0.08125
Cl5 -0.03952 -0.01429 0.03942
Cl6 -0.10425 0.08958 0.22680
Cl7 0.01157 -0.03299 0.00134
Cl8 -0.00592 0.13974 -0.21618
Cl9 0.00269 0.07338 -0.08782
Cl10 -0.00529 -0.06743 0.08079
Cl11 -0.05639 0.04398 0.08018
Cl12 0.05966 -0.04955 -0.08124
Cl13 -0.00757 -0.03797 -0.01762
Cl14 0.04977 0.02971 -0.05490
Cl15 -0.11018 0.07632 0.19908
Cl16 0.05942 0.05436 0.21955
Cl17 0.00483 0.07107 -0.08392
Cl18 -0.00546 -0.07566 0.08314
Cl19 -0.05823 0.04377 0.08168
Cl20 0.05854 -0.04769 -0.08330
Cl21 -0.00892 -0.03521 -0.01669
Cl22 -0.00486 0.14104 -0.21310
Cl23 0.03251 -0.01583 0.01404
Cl24 0.03352 -0.01612 0.01369
Se1 -0.07658 -0.03023 -0.18313

strain yz +2%
b1 5×3×2 -0.13088283 100.13200059 100.00111776
b2 5×3×2 0.06745230 97.94827380 98.01572610
b3 5×3×2 -0.93428663 95.92086262 94.98657600
stress 0.1107 -0.0371 -0.0610 0.7489 -0.0828 0.0144
Be1 0.02791 0.05140 -0.08812
Be2 -0.02812 -0.03393 0.09622
Be3 0.02927 0.03394 -0.08787
Be4 -0.03219 -0.03711 0.08920
Be5 0.03057 0.04884 -0.09208
Be6 -0.02719 -0.03952 0.09412
Si1 -0.13661 -0.21442 0.34112
Si2 -0.14379 -0.23333 0.32386
Cl1 -0.02738 0.06142 -0.15890
Cl2 0.02803 -0.06385 0.15695
Cl3 0.03211 -0.05442 -0.09360
Cl4 -0.02841 0.04842 0.09040
Cl5 -0.02937 -0.02789 0.03146
Cl6 0.09125 -0.14366 -0.17820
Cl7 -0.02786 0.03352 0.06106
Cl8 -0.03116 0.25549 -0.29789
Cl9 -0.02966 0.06440 -0.15795
Cl10 0.02078 -0.05958 0.14497
Cl11 0.03924 -0.04997 -0.09026
Cl12 -0.03674 0.05084 0.09841
Cl13 0.06058 0.12914 0.10202
Cl14 0.06063 0.04489 -0.05155
Cl15 0.09355 -0.13084 -0.15568
Cl16 -0.04852 -0.08416 -0.09260
Cl17 -0.02772 0.06072 -0.15544
Cl18 0.02660 -0.06474 0.15951
Cl19 0.03202 -0.05090 -0.09180
Cl20 -0.03259 0.04672 0.09170
Cl21 0.05853 0.12446 0.09797
Cl22 -0.02981 0.26187 -0.30207
Cl23 0.01890 -0.02579 0.03739
Cl24 0.02518 -0.02733 0.03728
Se1 0.04198 0.02536 0.04037

strain yz -2%
b1 5×3×2 -0.13345925 100.13200059 99.99854134
b2 5×3×2 0.05837865 97.94827380 98.00665245
b3 5×3×2 -0.92603213 95.92086262 94.99483050
stress -0.1230 -0.0060 0.0047 -0.7433 0.0846 -0.0173
Be1 -0.03291 -0.04506 0.08132
Be2 0.03426 0.02835 -0.09113
Be3 -0.03445 -0.02804 0.08174
Be4 0.03814 0.03128 -0.08348
Be5 -0.03581 -0.04227 0.08630
Be6 0.03333 0.03335 -0.08712
Si1 0.14913 0.19280 -0.32554
Si2 0.15326 0.21367 -0.30642
Cl1 0.02841 -0.04941 0.15148
Cl2 -0.02916 0.05105 -0.15006
Cl3 -0.03497 0.05872 0.09960
Cl4 0.03035 -0.05260 -0.09569
Cl5 0.02678 0.02758 -0.03207
Cl6 -0.09769 0.15079 0.18987
Cl7 0.02569 -0.03430 -0.06327
Cl8 0.02785 -0.23379 0.27251
Cl9 0.02941 -0.05348 0.15141
Cl10 -0.02112 0.04700 -0.13817
Cl11 -0.04144 0.05424 0.09689
Cl12 0.03930 -0.05585 -0.10423
Cl13 -0.06272 -0.13698 -0.10418
Cl14 -0.05696 -0.04392 0.05018
Cl15 -0.09816 0.13722 0.16602
Cl16 0.05164 0.08991 0.10320
Cl17 0.02835 -0.04902 0.14843
Cl18 -0.02813 0.05234 -0.15221
Cl19 -0.03451 0.05487 0.09741
Cl20 0.03473 -0.05154 -0.09771
Cl21 -0.06047 -0.13104 -0.09929
Cl22 0.02781 -0.23985 0.27562
Cl23 -0.01974 0.02605 -0.03788
Cl24 -0.02458 0.02672 -0.03813
Se1 -0.04560 -0.02879 -0.04540

strain xz +2%
b1 5×3×2 -0.13867959 100.13200059 99.99332100
b2 5×3×2 0.06394929 97.94827380 98.01222309
b3 5×3×2 -0.92892631 95.92086262 94.99193631
stress 0.1394 0.0063 -0.1106 -0.0861 0.5822 0.1175
Be1 -0.03402 0.03764 0.04796
Be2 0.04301 -0.03631 -0.03862
Be3 -0.04429 0.04191 0.04176
Be4 0.03300 -0.03771 -0.04403
Be5 -0.03866 0.04232 0.03902
Be6 0.03354 -0.03839 -0.04251
Si1 0.18041 -0.14995 -0.17643
Si2 0.18505 -0.14307 -0.15191
Cl1 -0.00740 -0.02694 -0.01910
Cl2 0.00598 0.02977 0.01192
Cl3 -0.00635 0.03326 0.12291
Cl4 0.00203 -0.03041 -0.12611
Cl5 -0.11100 -0.03902 0.07706
Cl6 -0.14263 0.09945 0.22227
Cl7 0.03032 -0.02492 -0.02625
Cl8 0.05033 -0.02910 0.01231
Cl9 -0.00573 -0.03230 -0.00648
Cl10 0.00441 0.02198 0.01117
Cl11 0.00373 0.03787 0.12280
Cl12 0.00497 -0.04007 -0.12535
Cl13 0.05733 0.05865 0.02502
Cl14 0.11966 0.05678 -0.09579
Cl15 -0.14146 0.09290 0.21865
Cl16 -0.09639 -0.04640 -0.10688
Cl17 -0.00362 -0.03136 -0.00954
Cl18 0.00668 0.02718 0.01482
Cl19 0.00052 0.03378 0.12486
Cl20 0.00123 -0.03554 -0.12378
Cl21 0.05512 0.05975 0.03194
Cl22 0.05322 -0.02718 0.00677
Cl23 -0.14428 0.01982 -0.09049
Cl24 -0.15605 0.02143 -0.09767
Se1 0.06136 0.05420 0.14968

strain xz -2%
b1 5×3×2 -0.12580372 100.13200059 100.00619686
b2 5×3×2 0.06173820 97.94827380 98.01001200
b3 5×3×2 -0.93134947 95.92086262 94.98951316
stress -0.1705 -0.0215 0.0840 0.0812 -0.5814 -0.1117
Be1 0.03710 -0.03671 -0.04267
Be2 -0.04511 0.03570 0.03220
Be3 0.04765 -0.04085 -0.03699
Be4 -0.03533 0.03782 0.03799
Be5 0.04137 -0.04141 -0.03282
Be6 -0.03587 0.03823 0.03712
Si1 -0.17687 0.14366 0.16171
Si2 -0.18466 0.13818 0.13588
Cl1 0.00682 0.02834 0.01868
Cl2 -0.00571 -0.03177 -0.01150
Cl3 -0.00175 -0.02875 -0.12127
Cl4 0.00544 0.02652 0.12477
Cl5 0.10041 0.03436 -0.07492
Cl6 0.13604 -0.09147 -0.20933
Cl7 -0.02957 0.02634 0.02726
Cl8 -0.05188 0.02952 -0.01112
Cl9 0.00490 0.03381 0.00642
Cl10 -0.00337 -0.02421 -0.01024
Cl11 -0.01119 -0.03419 -0.12102
Cl12 0.00245 0.03590 0.12422
Cl13 -0.05761 -0.05977 -0.02441
Cl14 -0.11052 -0.05136 0.08856
Cl15 0.13412 -0.08533 -0.20502
Cl16 0.10177 0.05122 0.12351
Cl17 0.00295 0.03304 0.00911
Cl18 -0.00670 -0.02881 -0.01431
Cl19 -0.00817 -0.02960 -0.12369
Cl20 0.00638 0.03109 0.12212
Cl21 -0.05542 -0.05988 -0.03028
Cl22 -0.05383 0.02756 -0.00679
Cl23 0.14947 -0.02238 0.09039
Cl24 0.16446 -0.02493 0.09735
Se1 -0.06774 -0.05986 -0.16092

strain xy +2%
b1 5×3×2 -0.12785365 100.13200059 100.00414694
b2 5×3×2 0.06420570 97.94827380 98.01247949
b3 5×3×2 -0.92897510 95.92086262 94.99188753
stress -0.1486 0.3119 -0.0884 0.0116 0.1128 0.5686
Be1 0.04906 0.05972 0.05361
Be2 -0.03296 -0.04363 -0.04172
Be3 0.04876 0.05225 0.04463
Be4 -0.04182 -0.05053 -0.06151
Be5 0.04315 0.05418 0.05068
Be6 -0.04290 -0.04583 -0.05249
Si1 -0.13997 -0.22253 -0.14632
Si2 -0.14343 -0.21546 -0.14216
Cl1 -0.08260 -0.12181 -0.02352
Cl2 0.07765 0.10989 0.02496
Cl3 -0.10163 0.06350 0.02846
Cl4 0.09773 -0.06074 -0.03223
Cl5 0.08668 0.06270 -0.03906
Cl6 -0.09083 0.06376 0.09696
Cl7 0.11695 -0.13456 -0.02641
Cl8 -0.04039 0.00331 -0.02871
Cl9 -0.08640 -0.11163 -0.02922
Cl10 0.06391 0.10845 0.02169
Cl11 -0.10609 0.06672 0.04300
Cl12 0.10297 -0.07069 -0.03376
Cl13 0.15024 0.23528 0.05779
Cl14 -0.08560 -0.06554 0.04748
Cl15 -0.08902 0.05682 0.08993
Cl16 -0.04888 -0.04221 -0.04856
Cl17 -0.08174 -0.11560 -0.02375
Cl18 0.08031 0.11395 0.02714
Cl19 -0.10211 0.06320 0.03226
Cl20 0.10421 -0.06736 -0.03176
Cl21 0.15328 0.23860 0.05728
Cl22 -0.03853 0.00074 -0.02932
Cl23 0.12068 -0.08179 0.02170
Cl24 0.12312 -0.08036 0.02606
Se1 -0.06379 0.17722 0.06687

strain xy -2%
b1 5×3×2 -0.13663063 100.13200059 99.99536996
b2 5×3×2 0.06148353 97.94827380 98.00975733
b3 5×3×2 -0.93128913 95.92086262 94.98957350
stress 0.1199 -0.3409 0.0714 -0.0203 -0.1166 -0.5794
Be1 -0.05205 -0.06681 -0.05626
Be2 0.03731 0.05082 0.04239
Be3 -0.05089 -0.05921 -0.04703
Be4 0.04537 0.05850 0.06273
Be5 -0.04644 -0.06110 -0.05169
Be6 0.04627 0.05345 0.05461
Si1 0.14723 0.23965 0.14747
Si2 0.14863 0.23307 0.14302
Cl1 0.08644 0.12921 0.02634
Cl2 -0.08160 -0.11711 -0.02774
Cl3 0.09786 -0.06408 -0.02824
Cl4 -0.09450 0.06157 0.03269
Cl5 -0.09594 -0.06373 0.04212
Cl6 0.08927 -0.06436 -0.09423
Cl7 -0.11187 0.12131 0.02559
Cl8 0.03987 -0.00418 0.02923
Cl9 0.08951 0.11810 0.03232
Cl10 -0.06784 -0.11470 -0.02348
Cl11 0.10237 -0.06690 -0.04220
Cl12 -0.09923 0.07102 0.03337
Cl13 -0.15863 -0.25352 -0.06413
Cl14 0.09154 0.06841 -0.05327
Cl15 0.08890 -0.05762 -0.08653
Cl16 0.05187 0.04316 0.05348
Cl17 0.08525 0.12279 0.02647
Cl18 -0.08432 -0.12100 -0.02977
Cl19 0.09856 -0.06345 -0.03240
Cl20 -0.10057 0.06764 0.03132
Cl21 -0.16195 -0.25657 -0.06286
Cl22 0.03850 -0.00180 0.02918
Cl23 -0.11691 0.08303 -0.02017
Cl24 -0.11842 0.08125 -0.02512
Se1 0.05642 -0.16684 -0.06719
```

A change of one cycle is a polarisation of one electron's charge times that vector over the volume. For the strain zz the phases change by 0.00409, -0.00586, -0.00159 over 2%. Multiplying by the unstrained vectors, dividing by 797.80 Å³ and by the strain, and taking 1 e/Å² as 16.022 C/m² gives 0.014, -0.060, -0.022 C/m² along x, y and z. Here and below a 3×6 matrix has the polarisation along x, y and z as rows and the strains xx, yy, zz, yz, xz and xy as columns. With the atoms held, and averaged over the symmetry, the piezoelectric tensor e in C/m² is:

```
-0.043   0.020   0.014   0.013  -0.037   0.030
 0.025   0.042  -0.060   0.030   0.014   0.016
-0.032   0.044  -0.022  -0.057   0.017   0.016
```

Real atoms don't stay put. The strain's forces on them, Λ, shift them by Φ⁻¹Λ, where Φ is the force constants, and the Born charges turn those shifts into a polarisation. The shifts, in Å for a strain of 1, are the following for one atom of each site, along x, y and z:

| Site | xx | yy | zz | yz | xz | xy |
| --- | --- | --- | --- | --- | --- | --- |
| Be1 | -0.05 0.04 -0.01 | 0.05 0.05 0.15 | -0.11 0.04 0.38 | -0.02 0.03 0.19 | -0.06 -0.20 0.22 | -0.10 0.11 -0.06 |
| Be2 | 0.15 -0.07 -0.05 | -0.06 -0.21 0.13 | 0.01 -0.12 0.37 | -0.12 -0.03 0.24 | 0.21 -0.46 0.18 | -0.19 0.14 -0.03 |
| Be3 | 0.17 -0.11 0.00 | -0.13 -0.11 0.29 | 0.11 -0.19 0.31 | -0.10 0.28 0.14 | 0.27 -0.13 0.05 | -0.27 0.06 -0.05 |
| Be4 | 0.27 -0.25 0.00 | -0.14 -0.10 0.25 | -0.10 0.27 0.32 | -0.19 0.24 0.24 | 0.26 0.11 -0.02 | -0.29 -0.09 0.00 |
| Be5 | 0.08 -0.11 0.02 | -0.07 -0.03 0.24 | -0.14 0.27 0.35 | -0.04 0.27 0.16 | 0.13 0.29 0.02 | -0.22 -0.06 0.02 |
| Be6 | 0.07 -0.09 0.02 | -0.13 0.01 0.23 | -0.22 0.40 0.31 | -0.09 0.07 0.25 | 0.07 0.17 0.03 | -0.16 -0.15 0.01 |
| Si1 | -0.54 0.10 -0.22 | -0.23 -0.15 -0.40 | -0.13 -0.01 -0.23 | 0.18 -0.27 -0.21 | -0.35 0.14 -0.07 | 0.27 -0.03 -0.02 |
| Si2 | -0.19 0.12 0.03 | -0.08 -0.26 -0.20 | -0.10 0.17 0.20 | 0.31 0.05 -0.16 | -0.25 0.24 0.02 | 0.18 -0.02 0.06 |
| Cl1 | -0.11 -0.32 -0.21 | -0.60 -1.11 0.22 | -0.06 -0.17 1.13 | -0.09 0.00 -0.97 | -0.13 -0.19 -0.24 | -0.47 -0.52 -0.30 |
| Cl2 | 0.05 0.28 0.27 | 0.46 1.21 0.19 | -0.33 0.69 -0.44 | 0.05 0.09 1.40 | 0.04 0.22 0.51 | 0.28 0.42 0.25 |
| Cl3 | 1.65 0.27 0.23 | -0.03 -0.68 0.05 | 0.05 -0.53 -0.68 | -0.04 -0.24 -0.39 | 0.09 -0.54 1.04 | -0.30 1.03 -0.12 |
| Cl4 | -1.53 -0.19 -0.31 | 0.13 0.82 0.16 | -0.18 0.31 1.47 | -0.13 0.02 0.85 | 0.00 -0.36 -0.57 | -0.03 -0.68 -0.02 |
| Cl5 | 1.92 0.40 -0.88 | 0.87 -0.09 0.02 | 0.91 -0.75 -0.45 | -0.59 0.07 -0.59 | -0.32 -0.72 0.56 | 0.66 0.23 -0.60 |
| Cl6 | 0.20 -0.46 0.02 | -0.05 -0.56 -0.50 | -0.08 -0.16 -1.70 | 0.28 -1.12 -0.56 | -0.70 0.50 0.43 | -0.18 0.26 0.04 |
| Cl7 | 0.03 0.08 0.53 | 1.10 2.48 0.07 | 0.21 -0.24 -1.42 | -0.62 -0.19 0.50 | 0.48 -0.06 -1.03 | 1.57 0.07 -0.49 |
| Cl8 | -0.60 0.45 0.06 | -0.07 -1.25 -0.31 | -0.30 -0.39 0.94 | -0.12 0.47 -0.85 | 0.15 -0.19 -0.26 | -0.21 -0.01 -0.05 |
| Cl9 | -0.05 -0.36 -0.28 | -0.72 -1.19 0.17 | 0.34 -0.59 1.30 | -0.27 0.19 -0.74 | 0.47 -0.49 0.15 | -0.79 -0.38 -0.47 |
| Cl10 | 0.45 0.08 0.20 | 0.77 0.94 0.15 | -0.01 0.15 -0.72 | 0.08 0.03 1.11 | 0.17 -0.21 0.08 | 0.12 0.66 0.42 |
| Cl11 | 1.78 -0.11 0.38 | -0.25 -0.94 0.21 | 0.32 -0.11 -0.53 | -0.06 0.13 -0.45 | 0.55 0.33 0.91 | -0.59 0.45 0.03 |
| Cl12 | -1.33 -0.27 -0.38 | -0.03 0.72 0.26 | -0.31 0.27 1.12 | -0.16 0.41 0.83 | 0.08 -0.07 -0.96 | 0.00 -0.59 0.02 |
| Cl13 | 0.95 -0.01 -0.07 | -0.12 1.45 -0.14 | -0.28 0.29 0.45 | 0.47 0.18 0.79 | -0.02 0.30 0.23 | 0.84 0.49 0.16 |
| Cl14 | -0.38 0.16 0.84 | 0.10 -0.45 -0.22 | -0.34 -0.23 -0.06 | 0.59 0.13 -0.37 | 0.61 0.33 -0.49 | -0.37 0.22 0.56 |
| Cl15 | 0.52 -0.29 0.08 | 0.04 -0.77 -0.26 | 0.47 -0.04 -0.91 | 0.45 -0.56 -0.58 | -0.60 0.08 0.82 | -0.06 0.30 0.23 |
| Cl16 | -0.75 -0.11 0.54 | -0.07 0.56 -0.44 | 1.07 -0.67 -2.70 | -0.32 -1.39 -0.47 | -0.78 -0.69 -0.28 | -0.51 -0.68 0.35 |
| Cl17 | 0.07 -0.48 -0.21 | -0.62 -1.22 0.22 | 0.12 -0.15 1.29 | -0.23 0.27 -0.91 | 0.29 0.02 -0.10 | -0.80 -0.50 -0.34 |
| Cl18 | 0.34 0.07 0.25 | 0.43 1.10 0.26 | -0.43 0.71 -0.58 | -0.01 0.28 1.29 | 0.09 0.38 0.12 | 0.26 0.36 0.37 |
| Cl19 | 1.72 0.13 0.42 | -0.18 -0.80 0.21 | 0.11 0.15 -0.68 | -0.03 0.07 -0.49 | 0.31 0.39 0.93 | -0.48 0.44 -0.01 |
| Cl20 | -1.55 -0.25 -0.40 | -0.02 0.72 0.24 | -0.42 0.56 1.31 | -0.11 0.22 0.91 | -0.06 0.26 -0.95 | 0.11 -0.67 0.07 |
| Cl21 | 0.35 0.17 -0.57 | -0.38 1.58 -0.24 | 0.06 -0.12 0.15 | 0.38 -0.09 0.44 | -0.29 0.15 0.71 | 1.06 0.45 -0.02 |
| Cl22 | -0.27 0.17 0.06 | 0.09 -1.38 -0.09 | -0.40 0.02 1.57 | 0.02 0.58 -0.99 | 0.13 0.24 0.09 | -0.42 -0.02 0.01 |
| Cl23 | -2.33 0.27 -0.43 | -0.27 -0.24 -0.48 | -0.07 0.42 -0.58 | 0.25 -0.27 -0.11 | -0.56 0.14 -1.03 | 0.49 -0.76 0.07 |
| Cl24 | -1.94 0.58 -0.02 | -0.11 -0.29 -0.19 | 0.03 0.15 -0.72 | 0.39 0.08 -0.08 | -0.43 0.27 -1.10 | 0.45 -0.74 -0.12 |
| Se1 | 0.84 0.12 0.11 | 0.30 0.19 -0.24 | 0.21 -0.39 -0.57 | -0.07 -0.02 -0.43 | 0.14 -0.24 -0.02 | 0.15 0.23 0.01 |

They add this to e, in C/m²:

```
 0.053  -0.013  -0.003  -0.024   0.031  -0.029
-0.020  -0.073   0.069  -0.026  -0.018  -0.015
 0.029  -0.038   0.045   0.072  -0.009  -0.020
```

So the whole tensor is:

```
 0.010   0.007   0.011  -0.011  -0.006   0.001
 0.005  -0.030   0.009   0.005  -0.004   0.001
-0.003   0.006   0.023   0.015   0.007  -0.004
```

Its largest entry has a size of 0.03 ± 0.01 C/m². None of the tests changes it in these digits. With the field's response in HSE06 instead it is 0.03 C/m², which the error bar leaves out.

The same shifts lower the elastic constants by ΛᵀΦ⁻¹Λ/V, from a mean of 92.4 GPa for C₁₁, C₂₂ and C₃₃ with the atoms held to 24.3. At zero field, in GPa, they are:

```
19.3   5.5   9.2   2.4   2.5  -0.4
 5.5  17.2   5.0  -1.1  -0.2   1.9
 9.2   5.0  36.4   3.5   8.0   2.0
 2.4  -1.1   3.5   6.5   2.1   0.0
 2.5  -0.2   8.0   2.1   9.9   2.4
-0.4   1.9   2.0   0.0   2.4   6.3
```

The response to a stress is d = e C⁻¹, in pC/N:

```
 0.66  -0.13   0.50  -1.92  -0.94   0.52
 0.83  -2.32   0.57   0.18  -1.44   1.28
-1.00   0.77   0.54   2.40   0.37  -1.26
```

Over all directions, the largest longitudinal coefficient, the charge on two faces for a force across them, is 2.5 ± 0.1 pC/N, along (0.16, -0.98, 0.12). Worked out again, it changes by 0.01 with the Born charges raised by the program's estimate of their error. With the field's response in HSE06 instead it is 2.2 pC/N, which the error bar leaves out. The strained cells' mesh, cutoff and step weren't tested, and aren't in these error bars. In Kelvin's form, which doubles the shear constants, the lowest eigenvalue of the elastic constants is 7.8 GPa.

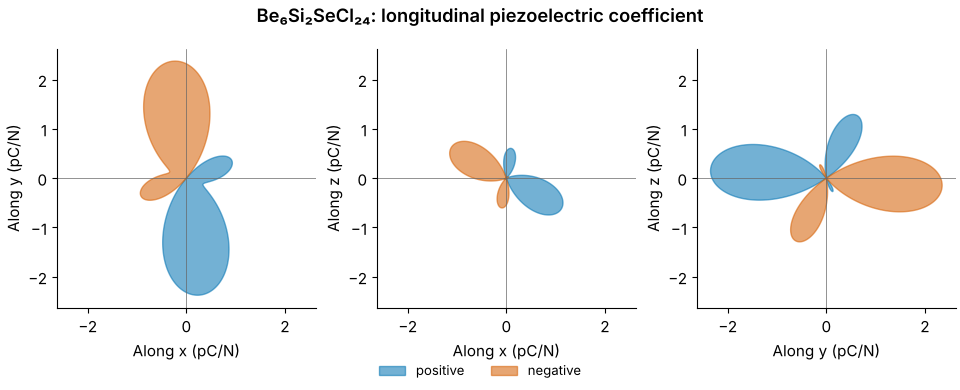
The longitudinal piezoelectric coefficient of polymorph F2 of Be6Si2SeCl24 in the three Cartesian planes. The distance from the centre is its size along that direction, and the colour its sign. A plane that looks empty has almost none.

## Polarisation

The point group 1 is polar. A polarisation has a meaning only against a non-polar reference, and the nearest centrosymmetric arrangement that was found in this cell needs an atom to move by 1.49 Å, so none is given.

## Second harmonics

Third-order perturbation theory in r²SCAN gives the electrons' static second-order susceptibility, half of which is the second-harmonic tensor. In pm/V, with the harmonic's polarisation as rows and the pump's pairs xx, yy, zz, yz, xz and xy as columns, it returned the susceptibility:

```
-0.1412  -1.0339  -1.1805  -0.1620   0.5044  -0.1729
-0.1729   2.5527   0.1433  -1.1500  -0.1620  -1.0339
 0.5044  -1.1500  -2.0446   0.1433  -1.1805  -0.1620
```

Halved and averaged over the symmetry, that is:

```
-0.071  -0.517  -0.590  -0.081   0.252  -0.086
-0.086   1.276   0.072  -0.575  -0.081  -0.517
 0.252  -0.575  -1.022   0.072  -0.590  -0.081
```

The largest static second-harmonic coefficient is d₂₂ = 1.2764 ± 0.0006 pm/V, and the root mean square for a powder is 0.993. That error bar is the program's own estimate, and leaves out the cutoff and the relaxation's tolerance, which can matter more. These are the limits at long wavelength. The indices' dispersion, which decides whether the phases can be matched, isn't included.

The error bars are numerical, and rounded up. They leave out the functional's own error, which is usually the larger, and all effects of temperature.

These are this log's own runs. The modes and the unstrained crystal's tensors are from those of the earlier logs, whose wall times name their builds.

```
Our DFT code, r²SCAN+rVV10, the stress and forces of a strained cell: 33 atoms (P1 at rest), 5×3×2 k-points, 500 eV, 12 s (median of 12 runs) on one NVIDIA H100 GPU
```

## Limits

All values are at 0 K, for a single domain.
